# Bound pairs of defects: YbTi6CoSbAuF36, polymorph F3

The nominal charges in YbTi6CoSbAuF36 are Yb +3, Ti +4, Co +3, Sb +3, Au +3 and F -1.

Defects of opposite charge attract, and two antisites that undo each other can sit side by side. So the cheapest neutral exchanges or pairs of vacancies were put in one cell and relaxed, the first on its chosen site and the second on the nearest site of its kind. A vacancy near its own interstitial wasn't tried. Such a pair may heal, but where it doesn't it can be much cheaper than the two apart. Such a cell is neutral, but its dipole still meets its images. That is taken away as for two point charges, of the size that the two have when apart, in the static permittivity, and half of it joins the error bar, taken at their nominal charges if those are larger.

The supercell of 92 atoms, the settings of VASP's r²SCAN+rVV10+U, the formation energy and the crystal's chemical potentials are those of the native point defects. There the perfect cell's energy was −899.5265 eV, and the band edges gave E_v = −1.231 eV and a gap of 1.50 eV.

## The Au-on-Co antisite with the Co-on-Au antisite

The two sites are 5.71 Å apart in the perfect crystal. VASP printed this energy after each step of the relaxation, in eV, and then these last iterations.

```
   1 F= -.89659340E+03 E0= -.89659340E+03  d E =-.293429E-12  mag=     6.0000
   1 F= -.89798756E+03 E0= -.89798756E+03  d E =-.897988E+03  mag=     6.0000
   2 F= -.89820316E+03 E0= -.89820316E+03  d E =-.898203E+03  mag=     6.0000
   3 F= -.89846185E+03 E0= -.89846185E+03  d E =-.898462E+03  mag=     6.0000
   4 F= -.89852387E+03 E0= -.89852387E+03  d E =-.898524E+03  mag=     6.0000
   5 F= -.89856605E+03 E0= -.89856605E+03  d E =-.898566E+03  mag=     6.0000
   6 F= -.89863126E+03 E0= -.89863126E+03  d E =-.898631E+03  mag=     6.0000
   7 F= -.89870824E+03 E0= -.89870824E+03  d E =-.898708E+03  mag=     6.0000
   8 F= -.89866364E+03 E0= -.89866364E+03  d E =-.898664E+03  mag=     6.0000
   9 F= -.89873483E+03 E0= -.89873483E+03  d E =-.898735E+03  mag=     6.0000
  10 F= -.89870013E+03 E0= -.89870013E+03  d E =-.898700E+03  mag=     6.0000
  11 F= -.89874715E+03 E0= -.89874715E+03  d E =-.898747E+03  mag=     6.0000
  12 F= -.89875177E+03 E0= -.89875177E+03  d E =-.898752E+03  mag=     6.0000
  13 F= -.89875509E+03 E0= -.89875509E+03  d E =-.898755E+03  mag=     6.0000
  14 F= -.89875808E+03 E0= -.89875808E+03  d E =-.898758E+03  mag=     6.0000
  15 F= -.89876510E+03 E0= -.89876510E+03  d E =-.898765E+03  mag=     6.0000
  16 F= -.89873107E+03 E0= -.89873107E+03  d E =-.898731E+03  mag=     6.0000
  17 F= -.89877166E+03 E0= -.89877166E+03  d E =-.898772E+03  mag=     6.0000
  18 F= -.89876934E+03 E0= -.89876934E+03  d E =-.898769E+03  mag=     6.0000
  19 F= -.89878032E+03 E0= -.89878032E+03  d E =-.898780E+03  mag=     6.0000
  20 F= -.89876358E+03 E0= -.89876358E+03  d E =-.898764E+03  mag=     6.0000
  21 F= -.89877212E+03 E0= -.89877212E+03  d E =-.898772E+03  mag=     6.0000
  22 F= -.89872742E+03 E0= -.89872742E+03  d E =-.898727E+03  mag=     6.0000
  23 F= -.89878097E+03 E0= -.89878097E+03  d E =-.898781E+03  mag=     6.0000
  24 F= -.89877837E+03 E0= -.89877837E+03  d E =-.898778E+03  mag=     6.0000
  25 F= -.89877318E+03 E0= -.89877318E+03  d E =-.898773E+03  mag=     6.0000
  26 F= -.89875379E+03 E0= -.89875379E+03  d E =-.898754E+03  mag=     6.0000
   1 F= -.89875554E+03 E0= -.89875554E+03  d E =-.227442E-12  mag=     6.0000
   1 F= -.89878258E+03 E0= -.89878258E+03  d E =-.216680E-11  mag=     6.0000

       N       E                     dE             d eps       ncg     rms          rms(c)
DAV:   1    -0.898782557443E+03   -0.89878E+03   -0.63911E-03  1112   0.227E-01    0.103E+00
DAV:   2    -0.898782561168E+03   -0.37252E-05   -0.33064E-04   848   0.975E-02    0.101E+00
DAV:   3    -0.898782578188E+03   -0.17020E-04   -0.15650E-04   800   0.607E-02
   1 F= -.89878258E+03 E0= -.89878258E+03  d E =-.216680E-11  mag=     6.0000

  free  energy   TOTEN  =      -898.78257819 eV
  energy  without entropy=     -898.78257819  energy(sigma->0) =     -898.78257819
```

With the other k-point the same atoms gave this.

```
   1 F= -.89874943E+03 E0= -.89874943E+03  d E =-.408149E-15  mag=     6.0000
```

Among the native defects, the two relaxed states gave these values.

| State | E_defect − E_perfect (eV) | Far atoms' constant (V) | E_corr (eV) | E_f against the pure elements, at E_F = 0 (eV) |
|---|---|---|---|---|
| Au-on-Co antisite at 0 | −33.301 | 0.000 | 0.000 | 6.99 |
| Co-on-Au antisite at 0 | 34.274 | 0.000 | 0.000 | −6.02 |

The pair's cell lies −898.7826 − (−899.5265) = 0.744 eV from the perfect one, and its largest force ended at 0.215 eV/Å. The relaxation and the second sampling of k took 189 min of wall time on 16 CPU cores. Far apart the two are cheapest at charges 0 and 0, where they cost (−33.301) + (0.000) + (34.274) + (0.000) = 0.974 eV, counting each one's difference and its correction. Their binding energy is 0.974 − (0.744) = 0.23 ± 0.03 eV, where a positive value means that they attract. The error bar covers the k-points, the corrections and the three relaxations, and leaves out strain between images and the functional. An exchange adds and removes nothing, so the pair costs 0.74 eV under any conditions.

## The Au-on-Yb antisite with the Yb-on-Au antisite

The two sites are 5.23 Å apart in the perfect crystal. VASP printed this energy after each step of the relaxation, in eV, and then these last iterations.

```
   1 F= -.89661117E+03 E0= -.89661115E+03  d E =-.212744E-04  mag=     5.9442
   1 F= -.89820535E+03 E0= -.89820535E+03  d E =-.898205E+03  mag=     6.0000
   2 F= -.89869151E+03 E0= -.89869151E+03  d E =-.898692E+03  mag=     6.0000
   3 F= -.89886367E+03 E0= -.89886367E+03  d E =-.898864E+03  mag=     6.0000
   4 F= -.89904499E+03 E0= -.89904499E+03  d E =-.899045E+03  mag=     6.0000
   5 F= -.89907641E+03 E0= -.89907641E+03  d E =-.899076E+03  mag=     6.0000
   6 F= -.89912680E+03 E0= -.89912680E+03  d E =-.899127E+03  mag=     6.0000
   7 F= -.89898421E+03 E0= -.89898421E+03  d E =-.898984E+03  mag=     6.0000
   8 F= -.89916341E+03 E0= -.89916341E+03  d E =-.899163E+03  mag=     6.0000
   9 F= -.89906157E+03 E0= -.89906157E+03  d E =-.899062E+03  mag=     6.0000
  10 F= -.89918953E+03 E0= -.89918953E+03  d E =-.899190E+03  mag=     6.0000
  11 F= -.89913374E+03 E0= -.89913374E+03  d E =-.899134E+03  mag=     6.0000
  12 F= -.89920215E+03 E0= -.89920215E+03  d E =-.899202E+03  mag=     6.0000
  13 F= -.89918085E+03 E0= -.89918085E+03  d E =-.899181E+03  mag=     6.0000
  14 F= -.89921933E+03 E0= -.89921933E+03  d E =-.899219E+03  mag=     6.0000
  15 F= -.89919357E+03 E0= -.89919357E+03  d E =-.899194E+03  mag=     6.0000
  16 F= -.89923201E+03 E0= -.89923201E+03  d E =-.899232E+03  mag=     6.0000
  17 F= -.89922402E+03 E0= -.89922402E+03  d E =-.899224E+03  mag=     6.0000
  18 F= -.89924098E+03 E0= -.89924098E+03  d E =-.899241E+03  mag=     6.0000
  19 F= -.89923542E+03 E0= -.89923542E+03  d E =-.899235E+03  mag=     6.0000
  20 F= -.89922849E+03 E0= -.89922849E+03  d E =-.899228E+03  mag=     6.0000
  21 F= -.89922792E+03 E0= -.89922792E+03  d E =-.899228E+03  mag=     6.0000
  22 F= -.89923791E+03 E0= -.89923791E+03  d E =-.899238E+03  mag=     6.0000
  23 F= -.89877140E+03 E0= -.89877140E+03  d E =-.898771E+03  mag=     6.0000
  24 F= -.89923767E+03 E0= -.89923767E+03  d E =-.899238E+03  mag=     6.0000
  25 F= -.89924430E+03 E0= -.89924430E+03  d E =-.899244E+03  mag=     6.0000
   1 F= -.89924526E+03 E0= -.89924526E+03  d E =-.126664E-32  mag=     6.0000

       N       E                     dE             d eps       ncg     rms          rms(c)
DAV:   1    -0.899245254982E+03   -0.89925E+03   -0.18042E-04   808   0.108E-01    0.119E-01
DAV:   2    -0.899245260579E+03   -0.55971E-05   -0.64601E-05   800   0.330E-02    0.103E-01
DAV:   3    -0.899245260411E+03    0.16758E-06   -0.17616E-05   800   0.230E-02
   1 F= -.89924526E+03 E0= -.89924526E+03  d E =-.126664E-32  mag=     6.0000

  free  energy   TOTEN  =      -899.24526041 eV
  energy  without entropy=     -899.24526041  energy(sigma->0) =     -899.24526041
```

With the other k-point the same atoms gave this.

```
   1 F= -.89921171E+03 E0= -.89921171E+03  d E =-.207954E-12  mag=     6.0000
```

Among the native defects, the two relaxed states gave these values.

| State | E_defect − E_perfect (eV) | Far atoms' constant (V) | E_corr (eV) | E_f against the pure elements, at E_F = 0 (eV) |
|---|---|---|---|---|
| Au-on-Yb antisite at −1 | −3.023 | −0.104 | 0.140 | 14.73 |
| Yb-on-Au antisite at +1 | 3.459 | 0.114 | 0.130 | −14.03 |

The pair's cell lies −899.2453 − (−899.5265) = 0.281 eV from the perfect one, and its largest force ended at 0.229 eV/Å. The relaxation and the second sampling of k took 163 min of wall time on 16 CPU cores. Far apart the two are cheapest at charges −1 and +1, where they cost (−3.023) + (0.140) + (3.459) + (0.130) = 0.706 eV, counting each one's difference and its correction. Two such point charges attract by 0.504 eV among their images and by 0.390 eV alone, so +0.114 eV is added to the pair's cell. Their binding energy is 0.706 − (0.395) = 0.31 ± 0.16 eV, where a positive value means that they attract. The error bar covers the k-points, the corrections and the three relaxations, and leaves out strain between images and the functional. An exchange adds and removes nothing, so the pair costs 0.40 eV under any conditions.

## The Ti-on-Yb antisite with the Yb-on-Ti antisite

The two sites are 3.35 Å apart in the perfect crystal. VASP printed this energy after each step of the relaxation, in eV, and then these last iterations.

```
   1 F= -.89109013E+03 E0= -.89109013E+03  d E =-.925415E-12  mag=     6.0000
   1 F= -.89509091E+03 E0= -.89509091E+03  d E =-.895091E+03  mag=     6.0000
   2 F= -.89654207E+03 E0= -.89654207E+03  d E =-.896542E+03  mag=     6.0000
   3 F= -.89659578E+03 E0= -.89659578E+03  d E =-.896596E+03  mag=     6.0000
   4 F= -.89660022E+03 E0= -.89660022E+03  d E =-.896600E+03  mag=     6.0000
   5 F= -.89655520E+03 E0= -.89655520E+03  d E =-.896555E+03  mag=     6.0000
   6 F= -.89671555E+03 E0= -.89671555E+03  d E =-.896716E+03  mag=     6.0000
   7 F= -.89634259E+03 E0= -.89634259E+03  d E =-.896343E+03  mag=     6.0000
   8 F= -.89688697E+03 E0= -.89688697E+03  d E =-.896887E+03  mag=     6.0000
   9 F= -.89686326E+03 E0= -.89686326E+03  d E =-.896863E+03  mag=     6.0000
  10 F= -.89691476E+03 E0= -.89691476E+03  d E =-.896915E+03  mag=     6.0000
  11 F= -.89684598E+03 E0= -.89684598E+03  d E =-.896846E+03  mag=     6.0000
  12 F= -.89691616E+03 E0= -.89691616E+03  d E =-.896916E+03  mag=     6.0000
  13 F= -.89686781E+03 E0= -.89686781E+03  d E =-.896868E+03  mag=     6.0000
  14 F= -.89692583E+03 E0= -.89692583E+03  d E =-.896926E+03  mag=     6.0000
  15 F= -.89693513E+03 E0= -.89693513E+03  d E =-.896935E+03  mag=     6.0000
  16 F= -.89687647E+03 E0= -.89687647E+03  d E =-.896876E+03  mag=     6.0000
  17 F= -.89655649E+03 E0= -.89655649E+03  d E =-.896556E+03  mag=     6.0000
  18 F= -.89682871E+03 E0= -.89682871E+03  d E =-.896829E+03  mag=     6.0000
  19 F= -.89689089E+03 E0= -.89689089E+03  d E =-.896891E+03  mag=     6.0000
  20 F= -.89688386E+03 E0= -.89688386E+03  d E =-.896884E+03  mag=     6.0000
  21 F= -.89657426E+03 E0= -.89657426E+03  d E =-.896574E+03  mag=     6.0000
  22 F= -.89687110E+03 E0= -.89687110E+03  d E =-.896871E+03  mag=     6.0000
   1 F= -.89687526E+03 E0= -.89687526E+03  d E =-.356028E-66  mag=     6.0000
   1 F= -.89694138E+03 E0= -.89694138E+03  d E =-.157121E-45  mag=     6.0000

       N       E                     dE             d eps       ncg     rms          rms(c)
DAV:   1    -0.896941281842E+03   -0.89694E+03   -0.52152E-03  1176   0.402E-01    0.439E-01
DAV:   2    -0.896941355638E+03   -0.73796E-04   -0.70668E-04   832   0.135E-01    0.403E-01
DAV:   3    -0.896941384850E+03   -0.29211E-04   -0.30637E-04   800   0.116E-01
   1 F= -.89694138E+03 E0= -.89694138E+03  d E =-.157121E-45  mag=     6.0000

  free  energy   TOTEN  =      -896.94138485 eV
  energy  without entropy=     -896.94138485  energy(sigma->0) =     -896.94138485
```

With the other k-point the same atoms gave this.

```
   1 F= -.89681164E+03 E0= -.89681164E+03  d E =-.126354E-20  mag=     6.0000
```

Among the native defects, the two relaxed states gave these values.

| State | E_defect − E_perfect (eV) | Far atoms' constant (V) | E_corr (eV) | E_f against the pure elements, at E_F = 0 (eV) |
|---|---|---|---|---|
| Ti-on-Yb antisite at +1 | 24.505 | 0.038 | 0.207 | 2.18 |
| Yb-on-Ti antisite at −1 | −21.851 | −0.046 | 0.199 | 0.88 |

The pair's cell lies −896.9414 − (−899.5265) = 2.585 eV from the perfect one, and its largest force ended at 0.290 eV/Å. The relaxation and the second sampling of k took 267 min of wall time on 16 CPU cores. Far apart the two are cheapest at charges +1 and −1, where they cost (24.505) + (0.207) + (−21.851) + (0.199) = 3.060 eV, counting each one's difference and its correction. Two such point charges attract by 0.575 eV among their images and by 0.548 eV alone, so +0.027 eV is added to the pair's cell. Their binding energy is 3.060 − (2.612) = 0.45 ± 0.17 eV, where a positive value means that they attract. The error bar covers the k-points, the corrections and the three relaxations, and leaves out strain between images and the functional. An exchange adds and removes nothing, so the pair costs 2.61 eV under any conditions.

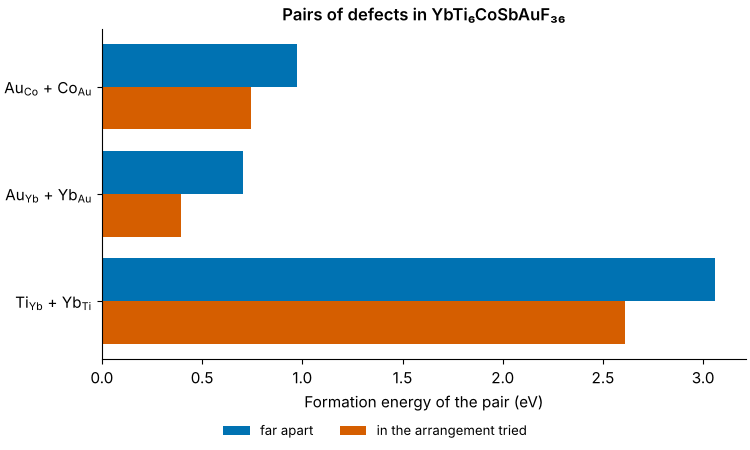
Each neutral pair's formation energy with its two defects far apart, and with the second on the nearest site of its kind to the first one's chosen site, which needn't be the closest pair in the crystal. The difference is their binding energy. A subscript is the site.

One arrangement of each pair was tried: the first defect on its chosen site, and the second on the nearest to that, which needn't be its own best. Another may bind more strongly.
